# Local structure and the atoms' vibrations: BaSrHgPbO4, polymorph F1

The nominal charges in BaSrHgPbO4 are Ba +2, Sr +2, Hg +2, Pb +2 and O -2.

The phonons here are calculated in the learned interatomic potential that was used for the structure search.

Total scattering and X-ray absorption fine structure see distances between atoms, blurred by vibration. Neighbours tend to move together, so the blur is less than their separate motions would give. For two atoms joined by the unit vector d, the mean square relative displacement is σ² = d·U₁·d + d·U₂·d − 2⟨(d·u₁)(d·u₂)⟩, where U is an atom's own mean square displacement and the last term is summed over all the phonons with their phases.

Polymorph F1's values are those of ordering F1-1 (Cm, 8 atoms) alone. It stands for 99% of the weight at 300 K, which is its own and that of any other orderings that weren't calculated and are assigned to it. It is periodic, so disorder among the sites isn't included.

## Polymorph F1

The phonons are the learned potential's, from a supercell of 1720 atoms and a mesh of 18×12×10 wave vectors. Distances are those of its static structure, with no thermal expansion.

### Near contacts

Each row is a set of contacts that symmetry makes equal, in the first shell of its two elements. Two elements are listed if their shortest distance is within 1.25 times the larger of their nearest-neighbour distances. A shell ends at the widest gap in their distances that begins within 1.35 times the shortest. σ² is in Å². The last column is the share of the two atoms' separate motion at 300 K that their moving together removes.

| Pair | Length (Å) | In the primitive cell | σ² at 20 K | σ² at 100 K | σ² at 200 K | σ² at 300 K | σ² at 450 K | σ² at 600 K | Correlation |
| --- | --- | --- | --- | --- | --- | --- | --- | --- | --- |
| Sr–O | 2.434 | 1 | 0.0035 | 0.0038 | 0.0049 | 0.0063 | 0.0088 | 0.0113 | 56% |
| Sr–O | 2.498 | 2 | 0.0045 | 0.0049 | 0.0065 | 0.0087 | 0.0122 | 0.0159 | 60% |
| Sr–O | 2.540 | 1 | 0.0043 | 0.0047 | 0.0062 | 0.0082 | 0.0116 | 0.0150 | 45% |
| Sr–O | 2.635 | 2 | 0.0053 | 0.0062 | 0.0090 | 0.0123 | 0.0177 | 0.0232 | 43% |
| Ba–O | 2.558 | 2 | 0.0041 | 0.0045 | 0.0058 | 0.0077 | 0.0108 | 0.0140 | 65% |
| Ba–O | 2.662 | 1 | 0.0039 | 0.0048 | 0.0070 | 0.0096 | 0.0137 | 0.0179 | 47% |
| Ba–O | 2.747 | 1 | 0.0052 | 0.0063 | 0.0094 | 0.0131 | 0.0188 | 0.0248 | 45% |
| Ba–O | 2.861 | 2 | 0.0054 | 0.0068 | 0.0103 | 0.0144 | 0.0208 | 0.0273 | 34% |
| Hg–O | 1.971 | 1 | 0.0019 | 0.0019 | 0.0019 | 0.0021 | 0.0026 | 0.0031 | 86% |
| Hg–O | 1.991 | 1 | 0.0020 | 0.0020 | 0.0021 | 0.0023 | 0.0028 | 0.0034 | 86% |
| Pb–O | 2.103 | 1 | 0.0023 | 0.0023 | 0.0025 | 0.0029 | 0.0037 | 0.0046 | 82% |
| Pb–O | 2.313 | 2 | 0.0040 | 0.0043 | 0.0055 | 0.0073 | 0.0102 | 0.0133 | 72% |

Where a shell is narrow, a measurement sees its thermal σ² and the static variance of its lengths added together. By kind, and split at any gap of over 0.2 Å, these are:

| Pair | Contacts in the primitive cell | Mean length (Å) | Static variance (Å²) | Thermal σ² at 20 K (Å²) | At 300 K | Range of lengths (Å) | Range of σ² at 300 K |
| --- | --- | --- | --- | --- | --- | --- | --- |
| Sr–O | 6 | 2.540 | 0.0055 | 0.0046 | 0.0094 | 2.434 to 2.635 | 0.0063 to 0.0123 |
| Ba–O | 6 | 2.708 | 0.0159 | 0.0047 | 0.0111 | 2.558 to 2.861 | 0.0077 to 0.0144 |
| Hg–O | 2 | 1.981 | 0.0001 | 0.0019 | 0.0022 | 1.971 to 1.991 | 0.0021 to 0.0023 |
| Pb–O from 2.10 Å | 1 | 2.103 | 0.0000 | 0.0023 | 0.0029 | 2.103 to 2.103 | 0.0029 to 0.0029 |
| Pb–O from 2.31 Å | 2 | 2.313 | 0.0000 | 0.0040 | 0.0073 | 2.313 to 2.313 | 0.0073 to 0.0073 |

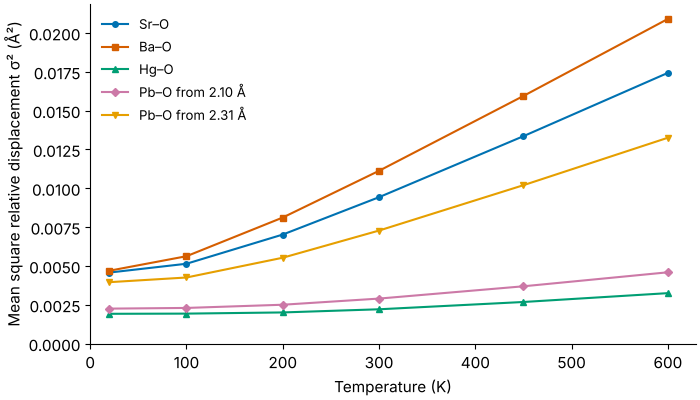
The mean σ² of each kind of near contact in F1. A stiff bond has a small value that rises slowly.

### Pair distribution

Every pair within 13.5 Å adds a Gaussian of variance σ² at its distance. With ρᵢⱼ(r) the pairs of two elements per Å and per atom, each counted from both of its atoms, ρ the atoms per Å³ and w an element's weight, G(r) = Σ wᵢ·wⱼ·ρᵢⱼ(r)/(⟨w⟩²·r) − 4πr·ρ. Here ρ = 1/19.174. For X-rays w is taken as the atomic number, and for neutrons it is the natural element's scattering length in pymatgen's table. At 300 K, in 1/Å²:

| r (Å) | X-rays | neutrons |
| --- | --- | --- |
| 1.20 | −0.79 | −0.79 |
| 1.30 | −0.85 | −0.85 |
| 1.40 | −0.92 | −0.92 |
| 1.50 | −0.98 | −0.98 |
| 1.60 | −1.05 | −1.05 |
| 1.70 | −1.11 | −1.11 |
| 1.80 | −1.18 | −1.18 |
| 1.90 | −0.99 | −0.49 |
| 2.00 | −0.29 | 1.58 |
| 2.10 | −0.86 | −0.25 |
| 2.20 | −1.13 | −0.78 |
| 2.30 | −0.93 | −0.23 |
| 2.40 | −0.93 | 0.11 |
| 2.50 | −0.83 | 0.50 |
| 2.60 | −0.90 | 0.24 |
| 2.70 | −1.21 | −0.55 |
| 2.80 | −1.44 | −1.08 |
| 2.90 | −1.62 | −1.35 |
| 3.00 | −1.75 | −1.32 |
| 3.10 | −1.78 | −0.92 |
| 3.20 | −1.75 | −0.63 |
| 3.30 | −1.75 | −0.81 |
| 3.40 | −1.36 | −0.81 |
| 3.50 | 0.98 | 0.46 |
| 3.60 | 6.36 | 3.05 |
| 3.70 | 10.43 | 4.96 |
| 3.80 | 8.83 | 4.37 |
| 3.90 | 4.64 | 2.19 |
| 4.00 | 0.60 | −0.08 |
| 4.10 | −1.36 | −1.09 |
| 4.20 | −1.33 | −0.64 |
| 4.30 | −0.89 | −0.14 |
| 4.40 | −1.06 | −0.24 |
| 4.50 | −1.55 | −0.50 |
| 4.60 | −1.76 | −0.66 |
| 4.70 | −1.82 | −0.96 |
| 4.80 | −1.91 | −1.27 |
| 4.90 | −1.93 | −1.20 |
| 5.00 | −1.89 | −1.09 |
| 5.10 | −1.77 | −1.12 |
| 5.20 | −1.25 | −0.82 |
| 5.30 | −0.68 | −0.28 |
| 5.40 | −0.68 | −0.12 |
| 5.50 | −1.12 | −0.46 |
| 5.60 | −1.31 | −0.64 |
| 5.70 | −1.07 | −0.37 |
| 5.80 | −0.97 | −0.02 |
| 5.90 | −1.14 | 0.23 |
| 6.00 | −1.06 | 0.44 |
| 6.10 | −0.33 | 0.70 |
| 6.20 | 1.05 | 0.96 |
| 6.30 | 2.64 | 1.13 |
| 6.40 | 4.33 | 1.54 |
| 6.50 | 5.04 | 1.84 |
| 6.60 | 3.15 | 0.96 |
| 6.70 | −0.07 | −0.66 |
| 6.80 | −2.02 | −1.69 |
| 6.90 | −2.04 | −1.83 |
| 7.00 | −1.29 | −1.48 |
| 7.10 | −0.11 | −0.59 |
| 7.20 | 1.58 | 0.69 |
| 7.30 | 2.44 | 1.33 |
| 7.40 | 1.92 | 1.09 |
| 7.50 | 1.76 | 1.13 |
| 7.60 | 2.61 | 1.85 |
| 7.70 | 2.22 | 1.90 |
| 7.80 | −0.20 | 0.66 |
| 7.90 | −2.32 | −0.64 |
| 8.00 | −2.76 | −1.06 |

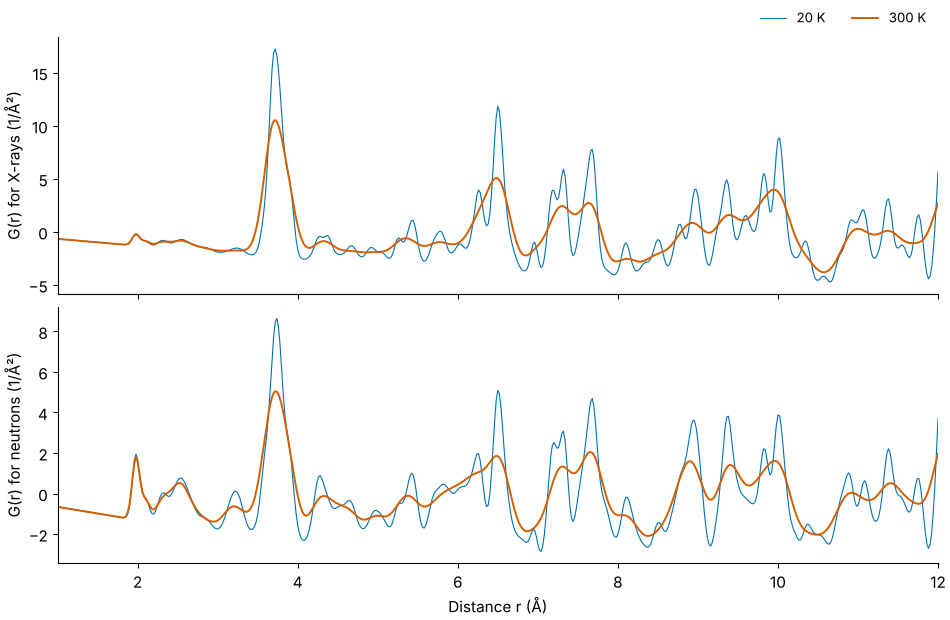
The reduced pair distribution function of F1 at 20 and 300 K, weighted for X-rays and for neutrons. The peaks' widths come from harmonic vibration alone, with no instrument's blur.

### Kinetic energies and isotopes

An atom's kinetic energy K is half of its share of every mode's energy, and its mean force constant is its mass times its mean square angular frequency. K exceeds the classical 3kT/2 by an amount that, when hot, goes as the force constant over the mass, so among one element's sites the stiffest draws the heavy isotopes most. Modes too soft to count elsewhere are given their classical energy here. For a nominal isotope one unit heavier than the element's mean mass m, whether or not it has one, ln β = (K/kT − 3/2)/(m + 1), to first order in the mass. For the first site below at 300 K that is (50.404/25.852 − 1.5)/(16.00 + 1) = 26.46×10⁻³. Between two phases at equilibrium the difference of their 1000 ln β is the vibrational part of the fractionation, per thousand. In the heaviest elements the nucleus's size matters more.

| Element | Atoms | Nearest neighbour (Å) | K at 20 K (meV) | K at 300 K | K at 600 K | Force constant (N/m) | 1000 ln β at 300 K | At 600 K |
| --- | --- | --- | --- | --- | --- | --- | --- | --- |
| O | 1 | 1.971 | 35.053 | 50.404 | 83.811 | 163 | 26.46 | 7.12 |
| O | 1 | 1.991 | 32.838 | 49.018 | 83.017 | 142 | 23.30 | 6.21 |
| O | 1 | 2.103 | 33.990 | 49.195 | 83.062 | 143 | 23.70 | 6.26 |
| O | 1 | 2.313 | 27.282 | 45.423 | 80.987 | 88 | 15.12 | 3.90 |
| Sr | 1 | 2.434 | 13.333 | 40.505 | 78.430 | 122 | 0.75 | 0.19 |
| Ba | 1 | 2.558 | 10.098 | 39.826 | 78.086 | 116 | 0.29 | 0.07 |
| Hg | 1 | 1.971 | 8.700 | 40.203 | 78.318 | 249 | 0.27 | 0.07 |
| Pb | 1 | 2.103 | 8.723 | 39.829 | 78.098 | 180 | 0.20 | 0.05 |

## Limits

The motion is harmonic, so the peaks are symmetric. These values have no error bar of their own. With the force constants interpolated between the supercell's own wave vectors, F1 has imaginary modes down to 0.46i THz, which are left out of any sum that meets them. At q = (0, 0, 1/8) in the conventional cell's reciprocal axes, interpolation gives 0.46i THz, and a supercell that holds that wave vector gives 0.36 THz. So that mode is an artefact of the interpolation. False softness tends to overstate the atoms' thermal motion, and makes other values that hang on the lowest modes less sure. No separate long-range electric term is added to the phonons, so the splitting of longitudinal from transverse optical modes is missing at Γ and rough near it. Neutrons are strongly absorbed by natural Hg, and that absorption is left out.
